# Fermi surface and conduction: KAsPo3, polymorph S1

The bands are VASP's, in r²SCAN, with a Hubbard U where the polymorph has one.

The nominal charges in KAsPo3 are K +1, As +5 and Po -2.

## Fermi surface and conduction of KAsPo3 (S1)

The values are those of state S1, which stands for the polymorph.

The cell, in Å, is the one relaxed in r²SCAN+rVV10, with 10 atoms. Tensors are in its Cartesian frame.

```
    6.4600     0.0013    -0.0572
    1.6328     6.4449     0.0034
    2.0113     2.6969     8.9210
```

The density was found in r²SCAN without spin polarisation or U, in VASP, with plane waves to 500 eV on a 5×5×4 mesh. The levels were then calculated on a 12×12×8 mesh, at 580 distinct points, and BoltzTraP2's Fourier series carried them to a 77×81×55 one. All that took 1575 s on 16 CPUs (AMD EPYC). These are the levels of the 4 bands that come nearest to the Fermi level, in eV from VASP's value of it, at the 120 points where one is nearest.

| k | Band 77 | Band 78 | Band 79 | Band 80 |
| --- | --- | --- | --- | --- |
| (0.083, 0.417, 0.375) | −0.625 | 0.000 | 0.891 | 1.146 |
| (−0.083, 0.25, 0.375) | −0.623 | 0.002 | 0.791 | 1.139 |
| (−0.333, −0.333, 0.375) | −0.806 | 0.002 | 0.567 | 0.791 |
| (−0.417, 0.5, 0.375) | −0.920 | −0.321 | 0.003 | 0.172 |
| (−0.417, −0.167, 0.375) | −0.989 | −0.273 | 0.004 | 0.242 |
| (0.167, 0, 0.5) | −0.781 | 0.004 | 0.762 | 1.294 |
| (−0.417, 0, 0.25) | −0.987 | −0.282 | 0.006 | 0.220 |
| (−0.25, −0.167, 0.25) | −0.677 | 0.007 | 0.971 | 1.127 |
| (−0.25, −0.083, 0.125) | −0.871 | −0.011 | 0.975 | 1.130 |
| (0.25, 0.083, 0.5) | −0.852 | −0.012 | 0.693 | 1.301 |
| (0.333, 0.5, 0.125) | −0.861 | −0.014 | 0.382 | 0.952 |
| (0, 0.333, 0.375) | −0.585 | 0.014 | 0.844 | 1.090 |
| (0.167, 0.5, 0.375) | −0.680 | −0.014 | 0.930 | 1.221 |
| (−0.417, −0.333, 0.25) | −1.009 | −0.294 | −0.019 | 0.225 |
| (−0.417, −0.25, 0.25) | −0.988 | −0.229 | 0.019 | 0.441 |
| (0.333, −0.083, 0.125) | −1.023 | −0.022 | 0.349 | 1.014 |
| (0.5, 0.417, 0.375) | −0.813 | −0.579 | −0.396 | −0.022 |
| (−0.083, 0.083, 0.5) | −0.654 | 0.024 | 0.771 | 1.238 |
| (0.167, 0.333, 0.5) | −0.548 | 0.024 | 0.758 | 1.172 |
| (0.333, 0.5, 0.5) | −0.818 | 0.025 | 0.483 | 0.886 |
| (−0.167, 0, 0.125) | −0.911 | 0.028 | 1.157 | 1.431 |
| (0.25, −0.167, 0.125) | −0.980 | 0.029 | 1.087 | 1.288 |
| (−0.417, 0.167, 0.125) | −1.062 | −0.385 | 0.030 | 0.262 |
| (0.083, 0.25, 0.5) | −0.478 | 0.030 | 0.773 | 1.144 |
| (0.417, 0, 0.125) | −0.971 | −0.499 | 0.031 | 0.297 |
| (0.167, 0.083, 0.375) | −0.774 | −0.033 | 0.900 | 1.436 |
| (0.25, 0.167, 0.375) | −0.822 | −0.033 | 0.773 | 1.245 |
| (0.25, −0.417, 0.375) | −0.807 | −0.035 | 0.886 | 1.200 |
| (0.417, 0.25, 0.5) | −0.955 | −0.411 | 0.035 | 0.182 |
| (0.083, 0, 0.375) | −0.738 | −0.037 | 0.908 | 1.339 |
| (−0.417, −0.167, 0.25) | −0.960 | −0.224 | 0.039 | 0.646 |
| (−0.25, −0.25, 0.375) | −0.606 | 0.039 | 0.788 | 1.218 |
| (0, 0.167, 0.5) | −0.535 | 0.039 | 0.776 | 1.181 |
| (−0.167, 0.167, 0.375) | −0.754 | −0.040 | 0.746 | 1.220 |
| (0.333, 0.25, 0.375) | −0.855 | −0.042 | 0.230 | 0.915 |
| (0.5, −0.333, 0.125) | −0.678 | −0.669 | −0.457 | −0.043 |
| (0.25, 0.417, 0.125) | −0.813 | 0.044 | 1.050 | 1.227 |
| (0.417, −0.25, 0.375) | −0.895 | −0.348 | −0.044 | 0.093 |
| (0, −0.083, 0.375) | −0.675 | −0.045 | 0.895 | 1.242 |
| (0.25, 0.417, 0.5) | −0.755 | 0.045 | 0.725 | 1.191 |
| (−0.25, 0.333, 0.125) | −0.862 | 0.046 | 1.067 | 1.142 |
| (−0.333, 0.25, 0.125) | −1.055 | 0.047 | 0.372 | 0.907 |
| (0.417, 0.333, 0.375) | −0.886 | −0.418 | −0.048 | 0.223 |
| (−0.417, −0.25, 0.125) | −1.024 | −0.337 | −0.050 | 0.200 |
| (0.333, 0.167, 0.5) | −0.922 | −0.050 | 0.323 | 0.869 |
| (−0.083, 0.083, 0.125) | −0.935 | 0.051 | 1.258 | 1.510 |
| (−0.417, −0.083, 0.25) | −0.963 | −0.248 | 0.051 | 0.443 |
| (−0.167, 0.417, 0.125) | −0.674 | 0.053 | 1.101 | 1.363 |
| (0.5, 0.083, 0.125) | −1.004 | −0.458 | −0.404 | 0.056 |
| (−0.417, −0.25, 0.375) | −1.016 | −0.277 | 0.056 | 0.498 |
| (0.167, −0.25, 0.125) | −0.923 | 0.059 | 1.089 | 1.626 |
| (−0.083, 0.5, 0.125) | −0.600 | 0.066 | 1.151 | 1.430 |
| (−0.417, 0.333, 0.5) | −0.877 | −0.385 | −0.069 | 0.111 |
| (0, 0.167, 0.125) | −0.819 | 0.070 | 1.176 | 1.569 |
| (−0.167, 0.333, 0.25) | −0.823 | −0.071 | 0.996 | 1.109 |
| (0, 0.25, 0) | −0.762 | −0.074 | 1.006 | 1.769 |
| (0.417, −0.417, 0.125) | −0.881 | −0.299 | −0.075 | 0.246 |
| (−0.083, 0.417, 0.25) | −0.642 | −0.075 | 1.018 | 1.158 |
| (0.083, −0.333, 0.125) | −0.812 | 0.076 | 1.039 | 1.677 |
| (0, −0.417, 0.125) | −0.665 | 0.077 | 1.112 | 1.530 |
| (−0.417, −0.333, 0.375) | −1.029 | −0.279 | 0.078 | 0.655 |
| (0.167, 0.333, 0.125) | −0.752 | 0.080 | 1.023 | 1.660 |
| (−0.083, −0.167, 0.375) | −0.587 | −0.080 | 0.869 | 1.201 |
| (0.083, 0.25, 0.125) | −0.753 | 0.084 | 1.003 | 1.660 |
| (−0.333, −0.167, 0.125) | −0.880 | −0.084 | 0.375 | 0.865 |
| (0.5, 0.333, 0.5) | −0.801 | −0.622 | −0.388 | 0.084 |
| (0.083, 0.333, 0) | −0.697 | −0.085 | 1.018 | 1.758 |
| (−0.417, −0.417, 0.375) | −0.982 | −0.273 | 0.085 | 0.366 |
| (0.417, 0.167, 0) | −1.019 | −0.450 | −0.086 | 0.253 |
| (−0.083, 0.167, 0) | −0.860 | −0.088 | 1.191 | 1.677 |
| (−0.25, 0.25, 0.25) | −0.992 | −0.090 | 0.887 | 1.171 |
| (0.333, −0.333, 0.375) | −0.966 | −0.090 | 0.456 | 0.803 |
| (−0.25, 0.083, 0.375) | −0.943 | −0.091 | 0.687 | 1.201 |
| (−0.167, −0.167, 0.375) | −0.566 | 0.092 | 0.840 | 1.202 |
| (−0.333, −0.25, 0.25) | −0.769 | −0.093 | 0.517 | 0.771 |
| (−0.417, 0.167, 0.5) | −1.007 | −0.832 | −0.214 | 0.093 |
| (−0.333, −0.083, 0.375) | −0.939 | 0.094 | 0.411 | 0.783 |
| (−0.417, 0.25, 0.5) | −0.897 | −0.685 | −0.153 | 0.094 |
| (−0.417, 0.417, 0.375) | −0.874 | −0.545 | −0.095 | 0.151 |
| (−0.417, −0.417, 0.25) | −0.970 | −0.473 | −0.097 | 0.156 |
| (0.417, −0.333, 0.375) | −0.924 | −0.268 | 0.100 | 0.286 |
| (0.5, 0.25, 0) | −0.877 | −0.527 | −0.387 | −0.101 |
| (−0.417, 0.417, 0.5) | −0.875 | −0.224 | 0.102 | 0.192 |
| (0.333, −0.25, 0.25) | −1.037 | 0.103 | 0.450 | 0.891 |
| (−0.167, −0.083, 0.25) | −0.709 | 0.103 | 1.000 | 1.284 |
| (0.417, −0.167, 0.375) | −0.901 | −0.551 | −0.227 | 0.105 |
| (−0.417, 0.083, 0.5) | −1.037 | −0.848 | −0.257 | 0.105 |
| (−0.417, 0, 0.375) | −1.035 | −0.488 | −0.208 | 0.106 |
| (0, 0.5, 0.25) | −0.578 | −0.109 | 1.083 | 1.222 |
| (0.5, −0.167, 0.375) | −0.812 | −0.602 | −0.575 | −0.109 |
| (0.417, 0.5, 0.25) | −0.936 | −0.315 | 0.111 | 0.276 |
| (−0.167, 0.083, 0) | −0.952 | −0.112 | 1.382 | 1.485 |
| (−0.417, 0.083, 0.375) | −1.073 | −0.649 | −0.217 | 0.112 |
| (0.5, −0.083, 0.25) | −0.786 | −0.652 | −0.458 | 0.118 |
| (−0.333, 0.167, 0.25) | −1.157 | −0.121 | 0.390 | 0.838 |
| (0.167, 0.417, 0) | −0.702 | −0.122 | 1.171 | 1.597 |
| (0.417, 0, 0.5) | −0.989 | −0.837 | −0.278 | 0.123 |
| (−0.417, −0.083, 0.375) | −0.999 | −0.316 | −0.141 | 0.124 |
| (0.417, −0.167, 0.25) | −0.977 | −0.402 | 0.125 | 0.199 |
| (−0.417, 0.167, 0.375) | −1.108 | −0.742 | −0.201 | 0.128 |
| (0.25, 0, 0) | −0.997 | −0.131 | 0.972 | 1.286 |
| (0.5, −0.417, 0.25) | −0.670 | −0.640 | −0.501 | 0.131 |
| (0.417, −0.083, 0.375) | −0.941 | −0.778 | −0.299 | 0.132 |
| (−0.417, 0.333, 0.375) | −0.920 | −0.783 | −0.133 | 0.149 |
| (−0.417, 0.25, 0) | −1.081 | −0.370 | 0.136 | 0.273 |
| (0.417, −0.417, 0.375) | −0.960 | −0.252 | 0.136 | 0.630 |
| (0.083, −0.417, 0.25) | −0.678 | −0.138 | 1.121 | 1.251 |
| (−0.333, 0.083, 0.25) | −1.156 | 0.139 | 0.375 | 0.808 |
| (0.417, −0.083, 0.25) | −1.019 | −0.484 | −0.139 | 0.209 |
| (−0.417, −0.167, 0.125) | −0.983 | −0.326 | 0.142 | 0.300 |
| (−0.417, 0.25, 0.375) | −1.112 | −0.785 | −0.168 | 0.142 |
| (0.417, 0.083, 0.5) | −0.951 | −0.721 | −0.283 | 0.142 |
| (−0.333, −0.25, 0.375) | −0.804 | 0.144 | 0.697 | 0.779 |
| (0.333, 0, 0) | −1.041 | 0.146 | 0.322 | 0.968 |
| (0.167, 0.167, 0.25) | −0.791 | −0.147 | 1.107 | 1.489 |
| (0.417, 0.5, 0.5) | −0.890 | −0.226 | 0.147 | 0.520 |
| (0.083, 0.083, 0.25) | −0.784 | −0.148 | 1.132 | 1.584 |
| (0, 0, 0.25) | −0.762 | −0.149 | 1.066 | 1.507 |
| (0.5, 0, 0.25) | −0.828 | −0.610 | −0.451 | −0.150 |
| (0.333, 0.083, 0) | −1.047 | −0.151 | 0.274 | 0.965 |

For the density VASP printed:

```
       N       E                     dE             d eps       ncg     rms          rms(c)
DAV:   1    -0.405692321978E+03   -0.40569E+03   -0.24076E+00 11610   0.154E+01    0.113E+00
DAV:   2    -0.405711915116E+03   -0.19593E-01   -0.22800E-01 16028   0.539E+00    0.815E-01
DAV:   3    -0.405714074650E+03   -0.21595E-02   -0.23810E-02 15529   0.151E+00    0.512E-01
DAV:   4    -0.405715365044E+03   -0.12904E-02   -0.64181E-03 14956   0.861E-01    0.162E-01
DAV:   5    -0.405715481753E+03   -0.11671E-03   -0.14138E-03 15279   0.744E-01    0.132E-01
DAV:   6    -0.405715445595E+03    0.36157E-04   -0.15370E-04  9420   0.294E-01    0.565E-02
DAV:   7    -0.405715447601E+03   -0.20056E-05   -0.18361E-04  8870   0.154E-01    0.120E-02
DAV:   8    -0.405715450528E+03   -0.29268E-05   -0.21800E-05  6324   0.902E-02    0.945E-03
DAV:   9    -0.405715453061E+03   -0.25330E-05   -0.10754E-05  6288   0.533E-02    0.383E-03
DAV:  10    -0.405715453701E+03   -0.64062E-06   -0.57927E-06  6324   0.496E-02
   1 F= -.40571545E+03 E0= -.40571186E+03  d E =-.718368E-02
```

### The Fermi surface

Counting the electrons on the fine mesh at 300 K puts the Fermi level +30 meV from VASP's. The sheets are:

| Band | Share of the zone filled | States per eV and cell | Speed (10⁶ m/s) | Width (eV) |
| --- | --- | --- | --- | --- |
| 78 | 0.716 | 0.913 | 1.2 | 1.89 |
| 79 | 0.204 | 0.536 | 1.3 | 1.98 |
| 80 | 0.080 | 0.395 | 1.3 | 2.36 |

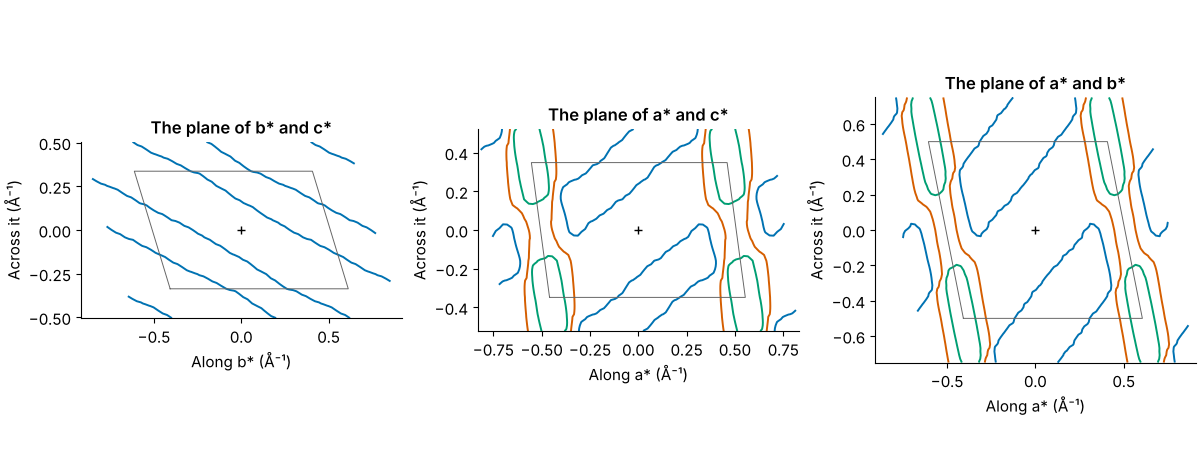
The Fermi surface of KAsPo3 (S1), cut by three planes through Γ, which the cross marks. The grey outline is one cell of the reciprocal lattice, whose a*, b* and c* lie along the Cartesian directions (0.96, −0.24, −0.14), (0.00, 0.96, −0.29) and (0.01, 0.00, 1.00). Colours tell the bands apart.

### Conduction

With one time τ between collisions, σ/τ = e² ∑ vv (−∂f/∂E) over a unit volume. At 300 K, in 10¹⁹ S/(m s), it is:

```
   67.643    -7.689    -8.087
   -7.689    29.584    28.845
   -8.087    28.845    29.621
```

Each principal value gives a plasma energy ħ√(σ/τε₀). With one free path λ instead, σ/λ is the same sum with each term over its speed. In 10¹⁴ S/m² it is:

```
    5.130    -0.567    -0.591
   -0.567     2.382     2.295
   -0.591     2.295     2.335
```

3 bands cross the Fermi level, with 0.18 states per eV and atom and a root mean square speed of 1.3×10⁶ m/s. The unscreened plasma energies along the principal axes are 0.61, 5.0 and 6.1 eV. The product of the resistivity and the free path is 30×10⁻¹⁶ Ω m², the inverse of the mean σ/λ, which is for grains side by side.

| T (K) | Fermi level (meV) | States per eV and atom | σ/τ (S/(m s)) | σ/τ on the coarser mesh | S (μV/K) | S on the coarser mesh |
| --- | --- | --- | --- | --- | --- | --- |
| 300 | +30 | 0.184 | 4.23×10²⁰ | 3.79×10²⁰ | −0.4 | −1.3 |
| 600 | +31 | 0.187 | 4.20×10²⁰ | 3.75×10²⁰ | −3.3 | −1.4 |
| 900 | +32 | 0.190 | 4.14×10²⁰ | 3.69×10²⁰ | −5.6 | −2.1 |

### Limits

The crystal conducts over twenty times worse along (0.00, −0.71, 0.71) than across it, so band transport hardly applies that way. Spin–orbit coupling, which is strong on Po, may split bands and reshape the sheets. A mesh twice as coarse, on the same density, changes the mean σ/τ by 10%, and a Fourier series smooths the places where bands cross. Spin–orbit coupling is left out. The time between collisions wasn't calculated, since that needs the coupling to phonons, so no resistivity is predicted. One time for all carriers often gives a metal's Seebeck coefficient the wrong sign.
